# Adsorption of small molecules: Pd2SCl6, polymorph S2

The nominal charges in Pd2SCl6 are Pd +4, S -2 and Cl -1.

## Set-up

The slabs are cut from polymorph S2, as DFT relaxed it. Its indices are those of the surface energies.

The adsorption energy is E = E_both − E_slab − E_molecule, which is negative where the molecule binds. It bears on how the crystal takes to air, and on its use as a sensor or a catalyst.

The face is (001), on its best cut. It is in a slab of 36 atoms whose surface cell is 7.39 by 7.83 Å at 96.2°, with one molecule in it. The sites are searched in PET-MAD, an open machine-learned potential trained on r²SCAN, with the D3 dispersion correction added. D3 alone treats Pd as Ag. In each try the molecule is turned at random, lowered at a random place until it touches, and relaxed together with 12 of the slab's atoms. Those over 4 Å under the top are held. Water is also started split, as OH and H. A molecule counts as split if its own bonds have changed. After each try the molecule is taken away and the face relaxed again. If that lies over 0.05 eV under the clean face, the molecule has also set off a change of the face, and E_slab is the changed face's energy. A try doesn't count if it gains over 6 eV, if it only swaps an H with the slab, or if the molecule or a piece of it ends over 4.5 Å from the slab.

## The search

PET-MAD returned −118.0751 eV for the clean slab, and the following for the molecules alone.

| Molecule | Energy (eV) | Bonds (Å) |
| --- | --- | --- |
| H₂O | −15.3019 | O–H 0.96, O–H 0.96 |
| CO₂ | −24.7570 | C–O 1.16, C–O 1.16 |
| CO | −16.0395 | O–C 1.13 |
| NH₃ | −20.7768 | N–H 1.01, N–H 1.01, N–H 1.01 |

### H₂O

The contacts are the shortest distance from each of the molecule's elements to the slab, and name the molecule's atom first. The height is its mean above the face's outermost atom.

| Started | Ended | Energy (eV) | E_slab (eV) | Adsorption energy (eV) | Its bonds (Å) | Closest contacts (Å) | Height (Å) | Face's largest move (Å) | Counts |
| --- | --- | --- | --- | --- | --- | --- | --- | --- | --- |
| split | whole | −133.7355 | −118.0751 | −0.358 | O–H 0.96, O–H 0.97 | H–Cl 2.40, O–Cl 2.75 | 0.82 | 0.41 | yes |
| whole | whole | −133.7351 | −118.0751 | −0.358 | O–H 0.96, O–H 0.97 | H–Cl 2.38, O–Cl 2.76 | 0.80 | 0.37 | yes |
| split | whole | −133.7335 | −118.0751 | −0.356 | O–H 0.96, O–H 0.97 | H–Cl 2.42, O–Cl 2.81 | 0.80 | 0.39 | yes |
| whole | whole | −133.7140 | −118.0751 | −0.337 | O–H 0.96, O–H 0.97 | H–Cl 2.36, O–S 2.72 | 2.17 | 0.26 | yes, though still falling |
| whole | whole | −133.7105 | −118.0751 | −0.333 | O–H 0.96, O–H 0.97 | H–Cl 2.51, O–S 2.77 | 1.81 | 0.19 | yes |
| whole | whole | −133.7074 | −118.0751 | −0.330 | O–H 0.96, O–H 0.97 | H–Cl 2.52, O–S 2.81 | 1.80 | 0.17 | yes |
| whole | whole | −133.7007 | −118.0751 | −0.324 | O–H 0.96, O–H 0.97 | H–Cl 2.42, O–S 2.75 | 2.21 | 0.17 | yes |
| whole | whole | −133.6962 | −118.0751 | −0.319 | O–H 0.96, O–H 0.96 | O–Cl 2.90, H–Cl 2.98 | 0.92 | 0.28 | yes |
| whole | whole | −133.6392 | −118.0751 | −0.262 | O–H 0.96, O–H 0.96 | H–Cl 2.70, O–Cl 3.45 | 1.98 | 0.07 | yes |
| whole | whole | −133.6363 | −118.0751 | −0.259 | O–H 0.96, O–H 0.96 | H–Cl 2.48, O–Pd 3.22 | 2.27 | 0.06 | yes |
| whole | whole | −133.6204 | −118.0751 | −0.243 | O–H 0.96, O–H 0.96 | H–Cl 2.66, O–Pd 2.88 | 1.94 | 0.06 | yes |
| split | whole | −133.6197 | −118.0751 | −0.243 | O–H 0.96, O–H 0.96 | H–Cl 2.72, O–Pd 2.93 | 1.92 | 0.08 | yes |
| split | whole | −133.6191 | −118.0751 | −0.242 | O–H 0.96, O–H 0.97 | H–Cl 2.42, O–Cl 3.35 | 2.44 | 0.09 | yes |
| whole | whole | −133.6189 | −118.0751 | −0.242 | O–H 0.96, O–H 0.96 | H–Cl 2.76, O–Cl 3.12 | 2.04 | 0.19 | yes |
| whole | whole | −133.6185 | −118.0751 | −0.241 | O–H 0.96, O–H 0.96 | H–Cl 2.62, O–Cl 3.14 | 1.91 | 0.23 | yes |
| whole | whole | −133.5971 | −118.0751 | −0.220 | O–H 0.96, O–H 0.96 | H–Cl 2.46, O–Cl 3.39 | 1.69 | 0.19 | yes |
| split | whole | −133.5965 | −118.0751 | −0.219 | O–H 0.96, O–H 0.96 | H–Cl 2.86, O–Cl 3.22 | 1.89 | 0.14 | yes |
| whole | whole | −133.5894 | −118.0751 | −0.212 | O–H 0.96, O–H 0.96 | H–Cl 2.48, O–Cl 3.41 | 2.87 | 0.07 | yes |
| whole | whole | −133.5526 | −118.0751 | −0.176 | O–H 0.96, O–H 0.96 | H–Cl 2.79, O–Cl 3.45 | 2.67 | 0.04 | yes |
| split | split | −133.5220 | −118.0751 | −0.145 | O–H 0.98 | H–Cl 1.30, O–S 1.60 | −0.88 | 2.44 | yes |
| split | split | −133.5154 | −118.0751 | −0.138 | O–H 0.98 | H–Cl 1.31, O–S 1.60 | −0.69 | 1.92 | yes |
| split | split | −133.0318 | −118.0751 | 0.345 | O–H 0.97 | H–Cl 1.30, O–S 1.64 | 0.50 | 1.31 | yes |
| split | split | −131.5561 | −118.0751 | 1.821 | O–H 0.97 | H–Cl 1.29, O–Pd 1.95 | −0.04 | 1.97 | yes |
| split | split | −131.5016 | −118.0751 | 1.875 | O–H 0.97 | H–Cl 1.29, O–Pd 1.95 | −0.34 | 2.16 | yes |
| split | split | −131.2958 | −118.0751 | 2.081 | O–H 0.99 | H–Cl 1.63, O–S 1.67 | −2.36 | 1.61 | yes |
| split | split | −131.1564 | −118.0751 | 2.221 | O–H 0.97 | H–Cl 1.30, O–S 1.69 | 0.73 | 0.85 | yes |
| split | split | −130.8104 | −118.0751 | 2.567 | O–H 1.00 | H–Cl 1.31, O–Cl 1.65 | −1.79 | 1.63 | yes |
| split | split | −130.1629 | −118.0751 | 3.214 | O–H 0.98 | H–Cl 1.35, O–Cl 1.71 | −1.59 | 1.54 | yes |

### CO₂

| Started | Ended | Energy (eV) | E_slab (eV) | Adsorption energy (eV) | Its bonds (Å) | Closest contacts (Å) | Height (Å) | Face's largest move (Å) | Counts |
| --- | --- | --- | --- | --- | --- | --- | --- | --- | --- |
| whole | whole | −143.2384 | −118.0751 | −0.406 | C–O 1.16, C–O 1.16 | O–S 3.14, C–Cl 3.42 | 2.02 | 0.06 | yes |
| whole | whole | −143.2368 | −118.0751 | −0.405 | C–O 1.16, C–O 1.16 | O–S 3.10, C–Cl 3.43 | 2.03 | 0.09 | yes |
| whole | whole | −143.2023 | −118.0751 | −0.370 | C–O 1.16, C–O 1.16 | O–Cl 3.33, C–Cl 3.36 | 1.85 | 0.05 | yes |
| whole | whole | −143.1981 | −118.0751 | −0.366 | C–O 1.16, C–O 1.16 | O–S 3.13, C–Cl 3.49 | 3.13 | 0.15 | yes |
| whole | whole | −143.1891 | −118.0751 | −0.357 | C–O 1.16, C–O 1.16 | O–S 3.17, C–Cl 3.30 | 2.48 | 0.06 | yes |
| whole | whole | −143.1782 | −118.0751 | −0.346 | C–O 1.16, C–O 1.16 | O–Cl 3.37, C–Cl 3.62 | 1.84 | 0.08 | yes |
| whole | whole | −143.1663 | −118.0751 | −0.334 | C–O 1.16, C–O 1.16 | O–Pd 3.23, C–Pd 3.29 | 2.73 | 0.13 | yes |
| whole | whole | −143.1614 | −118.0751 | −0.329 | C–O 1.16, C–O 1.16 | C–Cl 3.23, O–Cl 3.39 | 2.17 | 0.08 | yes |
| whole | whole | −143.1614 | −118.0751 | −0.329 | C–O 1.16, C–O 1.16 | C–Cl 3.34, O–Cl 3.49 | 3.30 | 0.04 | yes |
| whole | whole | −143.1598 | −118.0751 | −0.328 | C–O 1.16, C–O 1.16 | C–Cl 3.31, O–Cl 3.44 | 2.80 | 0.13 | yes |
| whole | whole | −143.1580 | −118.0751 | −0.326 | C–O 1.16, C–O 1.16 | O–Cl 3.21, C–Cl 3.34 | 2.79 | 0.04 | yes |
| whole | whole | −143.1575 | −118.0751 | −0.325 | C–O 1.16, C–O 1.16 | C–Cl 3.28, O–Cl 3.44 | 3.07 | 0.10 | yes |
| whole | whole | −143.1547 | −118.0751 | −0.323 | C–O 1.16, C–O 1.16 | O–S 3.19, C–Cl 3.67 | 2.92 | 0.17 | yes |
| whole | whole | −143.1348 | −118.0751 | −0.303 | C–O 1.16, C–O 1.16 | C–Cl 3.40, O–Cl 3.41 | 2.89 | 0.09 | yes |

### CO

| Started | Ended | Energy (eV) | E_slab (eV) | Adsorption energy (eV) | Its bonds (Å) | Closest contacts (Å) | Height (Å) | Face's largest move (Å) | Counts |
| --- | --- | --- | --- | --- | --- | --- | --- | --- | --- |
| whole | whole | −134.3041 | −118.0751 | −0.190 | O–C 1.12 | O–Cl 3.26, C–Cl 3.43 | 1.81 | 0.10 | yes |
| whole | whole | −134.2787 | −118.0751 | −0.164 | O–C 1.13 | C–Pd 3.39, O–Cl 3.78 | 3.17 | 0.12 | yes |
| whole | whole | −134.2762 | −118.0751 | −0.162 | O–C 1.13 | O–Cl 3.36, C–Cl 3.71 | 1.72 | 0.06 | yes |
| whole | whole | −134.2743 | −118.0751 | −0.160 | O–C 1.12 | C–S 3.38, O–Cl 3.69 | 2.43 | 0.08 | yes |
| whole | whole | −134.2737 | −118.0751 | −0.159 | O–C 1.13 | C–Cl 3.34, O–Cl 3.53 | 1.81 | 0.13 | yes |
| whole | whole | −134.2694 | −118.0751 | −0.155 | O–C 1.13 | C–Pd 3.14, O–Pd 3.53 | 2.80 | 0.05 | yes |
| whole | whole | −134.2505 | −118.0751 | −0.136 | O–C 1.13 | O–Cl 3.32, C–S 3.58 | 2.54 | 0.10 | yes |
| whole | whole | −134.2488 | −118.0751 | −0.134 | O–C 1.13 | C–Cl 3.33, O–Cl 3.45 | 2.29 | 0.09 | yes |
| whole | whole | −134.2435 | −118.0751 | −0.129 | O–C 1.12 | O–Cl 3.39, C–Cl 3.79 | 2.80 | 0.14 | yes |
| whole | whole | −134.2411 | −118.0751 | −0.126 | O–C 1.13 | O–Cl 3.22, C–Cl 3.48 | 2.71 | 0.08 | yes |
| whole | whole | −134.2390 | −118.0751 | −0.124 | O–C 1.12 | C–Cl 3.44, O–Cl 3.50 | 3.19 | 0.06 | yes |
| whole | whole | −134.2337 | −118.0751 | −0.119 | O–C 1.13 | C–Cl 3.50, O–Cl 3.68 | 3.42 | 0.04 | yes |
| whole | whole | −134.2249 | −118.0751 | −0.110 | O–C 1.13 | O–Cl 3.48, C–Cl 3.74 | 2.80 | 0.13 | yes |
| whole | whole | −134.2135 | −118.0751 | −0.099 | O–C 1.12 | O–Cl 3.54, C–Cl 3.62 | 2.95 | 0.10 | yes |

### NH₃

| Started | Ended | Energy (eV) | E_slab (eV) | Adsorption energy (eV) | Its bonds (Å) | Closest contacts (Å) | Height (Å) | Face's largest move (Å) | Counts |
| --- | --- | --- | --- | --- | --- | --- | --- | --- | --- |
| whole | whole | −139.3187 | −118.0751 | −0.467 | N–H 1.01, N–H 1.01, N–H 1.01 | N–S 2.51, H–Cl 2.67 | 2.26 | 0.21 | yes |
| whole | whole | −139.3175 | −118.0751 | −0.466 | N–H 1.01, N–H 1.01, N–H 1.01 | N–S 2.51, H–Cl 2.72 | 2.19 | 0.33 | yes |
| whole | whole | −139.3162 | −118.0751 | −0.464 | N–H 1.01, N–H 1.01, N–H 1.01 | N–S 2.51, H–Cl 2.61 | 2.29 | 0.18 | yes |
| whole | whole | −139.3162 | −118.0751 | −0.464 | N–H 1.01, N–H 1.01, N–H 1.01 | N–S 2.51, H–Cl 2.56 | 2.29 | 0.24 | yes |
| whole | whole | −139.2834 | −118.0751 | −0.432 | N–H 1.01, N–H 1.01, N–H 1.01 | N–S 2.54, H–S 2.95 | 2.27 | 0.23 | yes, though still falling |
| whole | whole | −139.1745 | −118.0751 | −0.323 | N–H 1.01, N–H 1.01, N–H 1.01 | H–Cl 2.87, N–S 3.06 | 2.22 | 0.33 | yes |
| whole | whole | −139.1626 | −118.0751 | −0.311 | N–H 1.01, N–H 1.01, N–H 1.01 | N–Pd 2.77, H–Cl 2.83 | 2.45 | 0.13 | yes |
| whole | whole | −139.1333 | −118.0751 | −0.281 | N–H 1.01, N–H 1.01, N–H 1.01 | H–Cl 2.89, N–Cl 3.15 | 2.07 | 0.16 | yes |
| whole | whole | −139.1104 | −118.0751 | −0.258 | N–H 1.01, N–H 1.01, N–H 1.01 | H–Cl 2.81, N–Cl 3.26 | 1.95 | 0.24 | yes |
| whole | whole | −139.0821 | −118.0751 | −0.230 | N–H 1.01, N–H 1.01, N–H 1.01 | H–Cl 2.88, N–Cl 3.29 | 2.31 | 0.08 | yes |
| whole | whole | −139.0265 | −118.0751 | −0.175 | N–H 1.01, N–H 1.01, N–H 1.01 | H–Pd 3.05, N–Pd 3.67 | 2.80 | 0.19 | yes |
| whole | whole | −139.0251 | −118.0751 | −0.173 | N–H 1.01, N–H 1.01, N–H 1.01 | H–Cl 2.88, N–Cl 3.47 | 3.24 | 0.08 | yes |
| whole | whole | −139.0220 | −118.0751 | −0.170 | N–H 1.01, N–H 1.01, N–H 1.01 | H–Cl 2.83, N–Pd 3.70 | 2.96 | 0.13 | yes |
| whole | whole | −139.0213 | −118.0751 | −0.169 | N–H 1.01, N–H 1.01, N–H 1.01 | H–Cl 2.93, N–Cl 3.74 | 3.29 | 0.17 | yes |

For the most strongly bound try, NH₃, E = −139.3187 − (−118.0751) − (−20.7768) = −0.467 eV. The whole search took 3 minutes on a machine with 60 CPU cores.

## The check in DFT

These lowest tries are run as they are in r²SCAN+rVV10, with a dipole correction, a 600 eV cutoff and a 3×3×1 mesh. Forces remain, since DFT relaxes nothing here and the held atoms never moved. For the clean slab VASP printed:

```
       N       E                     dE             d eps       ncg     rms          rms(c)
DAV:   1    -0.356911652808E+03   -0.35691E+03   -0.77565E+00  2680   0.110E+01    0.463E+00
DAV:   2    -0.356870533348E+03    0.41119E-01   -0.38418E-01  3256   0.526E+00    0.281E+00
DAV:   3    -0.356875401090E+03   -0.48677E-02   -0.13184E-01  3064   0.283E+00    0.960E-01
DAV:   4    -0.356876517897E+03   -0.11168E-02   -0.18795E-02  3128   0.124E+00    0.341E-01
DAV:   5    -0.356876647027E+03   -0.12913E-03   -0.37638E-03  3008   0.288E-01    0.201E-01
DAV:   6    -0.356876672970E+03   -0.25943E-04   -0.77624E-04  3088   0.150E-01    0.108E-01
DAV:   7    -0.356876729757E+03   -0.56787E-04   -0.97095E-05  1576   0.931E-02    0.292E-02
DAV:   8    -0.356876769479E+03   -0.39722E-04   -0.59232E-05  1344   0.707E-02    0.181E-02
DAV:   9    -0.356876798966E+03   -0.29487E-04   -0.39219E-05  1344   0.404E-02
   1 F= -.35687680E+03 E0= -.35687680E+03  d E =-.249630E-39

  FREE ENERGIE OF THE ION-ELECTRON SYSTEM (eV)
  ---------------------------------------------------
  free  energy   TOTEN  =      -356.87679897 eV

  energy  without entropy=     -356.87679897  energy(sigma->0) =     -356.87679897

 dipolmoment           0.000000      0.000000      0.007673 electrons x Angstroem
```

With NH₃:

```
       N       E                     dE             d eps       ncg     rms          rms(c)
DAV:   1    -0.377523595622E+03   -0.37752E+03   -0.75799E+00  2656   0.110E+01    0.434E+00
DAV:   2    -0.377508438879E+03    0.15157E-01   -0.38818E-01  3304   0.426E+00    0.277E+00
DAV:   3    -0.377513975877E+03   -0.55370E-02   -0.10406E-01  3168   0.245E+00    0.889E-01
DAV:   4    -0.377514819645E+03   -0.84377E-03   -0.18924E-02  3192   0.131E+00    0.293E-01
DAV:   5    -0.377514878774E+03   -0.59129E-04   -0.35129E-03  3272   0.363E-01    0.191E-01
DAV:   6    -0.377514975855E+03   -0.97080E-04   -0.93503E-04  3056   0.144E-01    0.943E-02
DAV:   7    -0.377515015082E+03   -0.39227E-04   -0.93883E-05  1584   0.116E-01
   1 F= -.37751502E+03 E0= -.37751502E+03  d E =-.188098E-42

  FREE ENERGIE OF THE ION-ELECTRON SYSTEM (eV)
  ---------------------------------------------------
  free  energy   TOTEN  =      -377.51501508 eV

  energy  without entropy=     -377.51501508  energy(sigma->0) =     -377.51501508

 dipolmoment           0.000000      0.000000     -0.520292 electrons x Angstroem

 POSITION                                       TOTAL-FORCE (eV/Angst)
 -----------------------------------------------------------------------------------
      6.30701      7.50576     23.05891         0.027516     -0.009910     -0.007800
      6.05049      0.87964     23.50498        -0.021340      0.084408      0.042005
      4.71432      7.11167     23.28066        -0.046396     -0.059607      0.037490
      6.19075      0.03903     22.96278         0.045441     -0.003467     -0.046450
      3.38166      3.45222      8.04072        -0.014269     -0.109873     -0.061858
     -0.06924      4.24739     12.67411        -0.037759      0.010538     -0.057046
      1.36566      7.30661     15.66693        -0.002054      0.028515      0.088185
      6.08204      0.38823     20.47847        -0.101352     -0.160066      0.048720
      5.34194      3.13101      7.64757         0.028541     -0.002484      0.001274
      0.80123      4.73869      7.70757         0.027257      0.026362     -0.022504
      2.89594      0.00024      8.13482        -0.002993      0.000077      0.004937
      5.04783      6.41743      8.41555         0.023560     -0.020329      0.039516
      0.22657      1.09848      9.51336        -0.002145     -0.004863      0.003640
      3.27569      3.09269     10.04645         0.009012      0.021684      0.015596
     -0.12539      4.61796     10.66866        -0.003075      0.001861      0.022329
      3.10032      6.60208     11.11019        -0.007776      0.017761      0.002806
      5.63768      1.32850     12.16793         0.017387      0.002007      0.009737
      0.38564      7.67017     12.45726         0.002571      0.005836      0.005532
      2.54554      2.91552     12.87759        -0.004241     -0.019757      0.082505
      5.40652      4.54561     13.24983         0.015193     -0.000304      0.004365
      3.28380      7.00839     15.09121        -0.033523      0.013502     -0.023326
      6.98419      0.84908     15.46344         0.074835     -0.002536     -0.040520
      0.91078      3.88384     15.88377        -0.033828     -0.016437      0.015563
      3.89205      2.43610     16.17310        -0.015476      0.010922      0.005414
      5.58582      4.97151     17.21780        -0.044657     -0.047098      0.041934
      1.45887      6.93353     17.66885         0.002764     -0.006644      0.014115
      6.13172      0.69888     18.43105        -0.000939     -0.002976     -0.078715
      1.89269      2.67619     18.82984         0.032168      0.060302     -0.047915
      3.59902      5.20647     19.87562         0.028258      0.025106     -0.006582
      6.59623      3.79957     20.20432        -0.017187      0.129443     -0.038294
      0.40498      6.84204     20.94584        -0.014823     -0.066286     -0.020471
      4.07898      0.69935     20.79125         0.093232     -0.015612     -0.062803
      2.90354      5.59713      8.06162        -0.020939      0.069279     -0.050272
      4.93190      7.75717     10.30115        -0.021076      0.003633      0.001489
      1.23671      7.73113     10.30196         0.013729      0.004108      0.000827
      0.40366      2.09456     12.61453        -0.014986     -0.017176      0.018709
      1.73216      1.67004     15.72651        -0.015848     -0.016580     -0.006666
      3.74301      3.81784     18.02215         0.036878     -0.009278      0.018085
      0.03930      3.82571     18.03029        -0.033223      0.014654      0.049361
      5.73388      5.99097     20.36769         0.031563      0.061284     -0.002908
 -----------------------------------------------------------------------------------
    total drift:                                0.002958      0.008708      0.040460
```

For NH₃ alone:

```
  FREE ENERGIE OF THE ION-ELECTRON SYSTEM (eV)
  ---------------------------------------------------
  free  energy   TOTEN  =       -20.19720939 eV

  energy  without entropy=      -20.19720939  energy(sigma->0) =      -20.19720939
```

So E = −377.5150 − (−356.8768) − (−20.1972) = −0.441 eV, against PET-MAD's −0.467. The largest force on the molecule's atoms is 0.10 eV/Å.

With CO₂:

```
       N       E                     dE             d eps       ncg     rms          rms(c)
DAV:   1    -0.382320185496E+03   -0.38232E+03   -0.76381E+00  2616   0.116E+01    0.428E+00
DAV:   2    -0.382311141924E+03    0.90436E-02   -0.43286E-01  3408   0.398E+00    0.280E+00
DAV:   3    -0.382315922583E+03   -0.47807E-02   -0.81296E-02  3384   0.145E+00    0.104E+00
DAV:   4    -0.382317863167E+03   -0.19406E-02   -0.12517E-02  3400   0.829E-01    0.239E-01
DAV:   5    -0.382317808603E+03    0.54563E-04   -0.18914E-03  3208   0.374E-01    0.137E-01
DAV:   6    -0.382317902300E+03   -0.93696E-04   -0.60930E-04  3056   0.139E-01    0.554E-02
DAV:   7    -0.382317966556E+03   -0.64256E-04   -0.50878E-05  1360   0.689E-02    0.196E-02
DAV:   8    -0.382318030580E+03   -0.64024E-04   -0.40089E-05  1456   0.488E-02    0.105E-02
DAV:   9    -0.382318077465E+03   -0.46885E-04   -0.29219E-05  1360   0.392E-02    0.578E-03
DAV:  10    -0.382318115716E+03   -0.38251E-04   -0.25384E-05  1376   0.292E-02
   1 F= -.38231812E+03 E0= -.38231812E+03  d E =-.105029E-21

  FREE ENERGIE OF THE ION-ELECTRON SYSTEM (eV)
  ---------------------------------------------------
  free  energy   TOTEN  =      -382.31811572 eV

  energy  without entropy=     -382.31811572  energy(sigma->0) =     -382.31811572

 dipolmoment           0.000000      0.000000      0.000395 electrons x Angstroem

 POSITION                                       TOTAL-FORCE (eV/Angst)
 -----------------------------------------------------------------------------------
      0.76566      1.75879     22.77364        -0.069122     -0.078675     -0.035714
      1.77980      2.17887     22.40450         0.219815      0.095423     -0.059797
      7.14140      1.34085     23.14458        -0.122672     -0.018511      0.067955
      3.38166      3.45222      8.04072        -0.013703     -0.110668     -0.059995
     -0.06924      4.24739     12.67411        -0.040914      0.020222     -0.049085
      1.36566      7.30661     15.66693         0.010476      0.005722      0.048534
      6.13101      0.34179     20.34555        -0.070502     -0.055346     -0.013639
      5.34194      3.13101      7.64757         0.029291     -0.002502      0.004678
      0.80123      4.73869      7.70757         0.025744      0.024519     -0.018959
      2.89594      0.00024      8.13482        -0.003782      0.002449      0.008058
      5.04783      6.41743      8.41555         0.024919     -0.020114      0.042457
      0.22657      1.09848      9.51336        -0.001975     -0.004817      0.003227
      3.27569      3.09269     10.04645         0.008259      0.021030      0.015979
     -0.12539      4.61796     10.66866        -0.003734     -0.001391      0.022543
      3.10032      6.60208     11.11019        -0.007517      0.017794      0.002856
      5.63768      1.32850     12.16793         0.016217      0.003087      0.013302
      0.38564      7.67017     12.45726         0.003603      0.003158      0.004468
      2.54554      2.91552     12.87759        -0.004996     -0.020081      0.079351
      5.40652      4.54561     13.24983         0.018157     -0.000897      0.004994
      3.28380      7.00839     15.09121        -0.025039      0.001282      0.004615
      6.98419      0.84908     15.46344         0.013765      0.009686     -0.041370
      0.91078      3.88384     15.88377        -0.051284      0.004000      0.064808
      3.89205      2.43610     16.17310        -0.001243      0.011451      0.012093
      5.58645      4.97763     17.23411        -0.032263     -0.078036      0.017174
      1.42764      6.93795     17.66990         0.021996     -0.011964      0.016084
      6.23285      0.67961     18.33684        -0.021292     -0.024360     -0.056184
      1.89573      2.67040     18.82782         0.031194      0.053915     -0.026092
      3.59780      5.18284     19.88691         0.006101      0.016700      0.021738
      6.60058      3.77187     20.21191        -0.002505      0.027358     -0.033897
      0.43444      6.83601     20.75325         0.012229     -0.049929     -0.013004
      4.18128      0.69217     20.75240        -0.013643      0.018527      0.011008
      2.90354      5.59713      8.06162        -0.019364      0.067751     -0.046942
      4.93190      7.75717     10.30115        -0.019098      0.002263     -0.001135
      1.23671      7.73113     10.30196         0.010899      0.006988     -0.004396
      0.40366      2.09456     12.61453        -0.013105     -0.017640      0.007644
      1.73216      1.67004     15.72651         0.008419      0.013614      0.000692
      3.74573      3.81270     18.03154         0.012202     -0.013820     -0.015941
      0.04626      3.83166     18.04265        -0.002955     -0.006991     -0.011424
      5.74178      5.96635     20.32609         0.067423      0.088804      0.013316
 -----------------------------------------------------------------------------------
    total drift:                                0.003890      0.015995      0.013119
```

For CO₂ alone:

```
  FREE ENERGIE OF THE ION-ELECTRON SYSTEM (eV)
  ---------------------------------------------------
  free  energy   TOTEN  =       -25.19075556 eV

  energy  without entropy=      -25.19075556  energy(sigma->0) =      -25.19075556
```

So E = −382.3181 − (−356.8768) − (−25.1908) = −0.251 eV, against PET-MAD's −0.406. The largest force on the molecule's atoms is 0.25 eV/Å.

With H₂O:

```
       N       E                     dE             d eps       ncg     rms          rms(c)
DAV:   1    -0.372299344816E+03   -0.37230E+03   -0.76013E+00  2664   0.112E+01    0.437E+00
DAV:   2    -0.372286868261E+03    0.12477E-01   -0.36237E-01  3392   0.402E+00    0.277E+00
DAV:   3    -0.372292061918E+03   -0.51937E-02   -0.10466E-01  3152   0.209E+00    0.826E-01
DAV:   4    -0.372292983406E+03   -0.92149E-03   -0.13845E-02  3128   0.111E+00    0.287E-01
DAV:   5    -0.372292938881E+03    0.44525E-04   -0.24946E-03  3384   0.353E-01    0.173E-01
DAV:   6    -0.372293053861E+03   -0.11498E-03   -0.81444E-04  3032   0.140E-01    0.690E-02
DAV:   7    -0.372293126800E+03   -0.72939E-04   -0.80545E-05  1600   0.838E-02    0.199E-02
DAV:   8    -0.372293194247E+03   -0.67447E-04   -0.62862E-05  1520   0.575E-02    0.145E-02
DAV:   9    -0.372293235617E+03   -0.41370E-04   -0.30948E-05  1400   0.376E-02    0.982E-03
DAV:  10    -0.372293293986E+03   -0.58369E-04   -0.27556E-05  1440   0.336E-02    0.658E-03
DAV:  11    -0.372293334923E+03   -0.40937E-04   -0.18900E-05  1440   0.268E-02    0.355E-03
DAV:  12    -0.372293371241E+03   -0.36317E-04   -0.21332E-05  1456   0.225E-02
   1 F= -.37229337E+03 E0= -.37229337E+03  d E =-.178236E-43

  FREE ENERGIE OF THE ION-ELECTRON SYSTEM (eV)
  ---------------------------------------------------
  free  energy   TOTEN  =      -372.29337124 eV

  energy  without entropy=     -372.29337124  energy(sigma->0) =     -372.29337124

 dipolmoment           0.000000      0.000000      0.172437 electrons x Angstroem

 POSITION                                       TOTAL-FORCE (eV/Angst)
 -----------------------------------------------------------------------------------
      1.84818      2.60568     21.72048        -0.002285      0.018451     -0.040108
      1.55115      1.10654     21.74712        -0.024451     -0.039835     -0.004683
      2.06485      1.79407     22.19034         0.035929     -0.020685      0.002419
      3.38166      3.45222      8.04072        -0.013744     -0.110080     -0.059936
     -0.06924      4.24739     12.67411        -0.040867      0.015645     -0.055937
      1.36566      7.30661     15.66693        -0.002690      0.001112      0.057090
      6.20779      0.31081     20.41107        -0.096376     -0.124417      0.046436
      5.34194      3.13101      7.64757         0.028615     -0.002031      0.004555
      0.80123      4.73869      7.70757         0.026697      0.026285     -0.019962
      2.89594      0.00024      8.13482        -0.002625      0.001239      0.006767
      5.04783      6.41743      8.41555         0.024313     -0.020249      0.041074
      0.22657      1.09848      9.51336        -0.001747     -0.004859      0.003261
      3.27569      3.09269     10.04645         0.008738      0.021212      0.014396
     -0.12539      4.61796     10.66866        -0.003367      0.000666      0.025000
      3.10032      6.60208     11.11019        -0.007961      0.018628      0.001306
      5.63768      1.32850     12.16793         0.016503      0.003011      0.010299
      0.38564      7.67017     12.45726         0.003911      0.004871      0.001322
      2.54554      2.91552     12.87759        -0.003155     -0.020967      0.081157
      5.40652      4.54561     13.24983         0.017407     -0.000097      0.004684
      3.28380      7.00839     15.09121        -0.021029      0.005058      0.005804
      6.98419      0.84908     15.46344         0.024245      0.001457     -0.008883
      0.91078      3.88384     15.88377        -0.008772     -0.030388      0.070585
      3.89205      2.43610     16.17310         0.022879      0.035731      0.026205
      5.61120      4.95639     17.25182        -0.059639     -0.067395      0.021412
      1.42935      6.93519     17.67111         0.016993     -0.019102      0.020280
      6.12281      0.66576     18.40855        -0.008754     -0.013420     -0.061444
      1.92119      2.63966     18.83290         0.037224      0.081892     -0.044965
      3.64428      5.17139     19.91615        -0.013766     -0.008596     -0.028201
      6.63203      3.71949     20.22280        -0.004149      0.025960     -0.083610
      0.53237      6.72389     20.75094        -0.013408     -0.101970     -0.044590
      4.34019      0.73294     21.06390         0.007671      0.050222     -0.029679
      2.90354      5.59713      8.06162        -0.020628      0.071668     -0.047853
      4.93190      7.75717     10.30115        -0.020607      0.003049     -0.000946
      1.23671      7.73113     10.30196         0.011499      0.005471     -0.002639
      0.40366      2.09456     12.61453        -0.014315     -0.018199      0.012239
      1.73216      1.67004     15.72651        -0.008668      0.015849     -0.006873
      3.76709      3.80011     18.04450         0.019965      0.003870      0.021896
      0.06494      3.79699     18.04611        -0.026366      0.022964      0.044067
      5.80366      5.92320     20.35628         0.116780      0.167978      0.018055
 -----------------------------------------------------------------------------------
    total drift:                                0.003180     -0.000432      0.017628
```

For H₂O alone:

```
  FREE ENERGIE OF THE ION-ELECTRON SYSTEM (eV)
  ---------------------------------------------------
  free  energy   TOTEN  =       -15.06444121 eV

  energy  without entropy=      -15.06444121  energy(sigma->0) =      -15.06444121
```

So E = −372.2934 − (−356.8768) − (−15.0644) = −0.352 eV, against PET-MAD's −0.358. The largest force on the molecule's atoms is 0.05 eV/Å.

With H₂O, split:

```
       N       E                     dE             d eps       ncg     rms          rms(c)
DAV:   1    -0.372093354924E+03   -0.37209E+03   -0.75408E+00  2680   0.111E+01    0.436E+00
DAV:   2    -0.372085635337E+03    0.77196E-02   -0.37801E-01  3296   0.404E+00    0.279E+00
DAV:   3    -0.372091740337E+03   -0.61050E-02   -0.95526E-02  3328   0.214E+00    0.886E-01
DAV:   4    -0.372092510455E+03   -0.77012E-03   -0.14777E-02  3200   0.125E+00    0.281E-01
DAV:   5    -0.372092443978E+03    0.66477E-04   -0.29965E-03  3280   0.442E-01    0.165E-01
DAV:   6    -0.372092565175E+03   -0.12120E-03   -0.89065E-04  3192   0.133E-01    0.678E-02
DAV:   7    -0.372092603321E+03   -0.38147E-04   -0.90763E-05  1704   0.105E-01
   1 F= -.37209260E+03 E0= -.37209260E+03  d E =-.939984E-14

  FREE ENERGIE OF THE ION-ELECTRON SYSTEM (eV)
  ---------------------------------------------------
  free  energy   TOTEN  =      -372.09260332 eV

  energy  without entropy=     -372.09260332  energy(sigma->0) =     -372.09260332

 dipolmoment           0.000000      0.000000     -0.066216 electrons x Angstroem

 POSITION                                       TOTAL-FORCE (eV/Angst)
 -----------------------------------------------------------------------------------
      5.42846      1.77140     21.70056        -0.011973     -0.001885      0.049739
      2.75101      2.46231     21.16119         0.000469     -0.011654      0.098994
      6.11785      1.10634     21.47304        -0.023506     -0.002022     -0.068981
      3.38166      3.45222      8.04072        -0.013029     -0.110615     -0.060159
     -0.06924      4.24739     12.67411        -0.036449      0.008423     -0.066032
      1.36566      7.30661     15.66693        -0.062868     -0.026034      0.025551
      5.43537      0.09558     20.44495        -0.012178      0.071029      0.029709
      5.34194      3.13101      7.64757         0.027041     -0.002232      0.002049
      0.80123      4.73869      7.70757         0.024801      0.025045     -0.021257
      2.89594      0.00024      8.13482        -0.003043      0.002090      0.004563
      5.04783      6.41743      8.41555         0.025670     -0.019819      0.040228
      0.22657      1.09848      9.51336        -0.002223     -0.004972      0.003542
      3.27569      3.09269     10.04645         0.009864      0.021422      0.013182
     -0.12539      4.61796     10.66866        -0.003333      0.002294      0.026864
      3.10032      6.60208     11.11019        -0.007704      0.017998      0.004306
      5.63768      1.32850     12.16793         0.016447      0.001496      0.008385
      0.38564      7.67017     12.45726         0.004798      0.007150     -0.003326
      2.54554      2.91552     12.87759         0.000413     -0.019947      0.084661
      5.40652      4.54561     13.24983         0.012105      0.002188      0.007750
      3.28380      7.00839     15.09121        -0.023539      0.005749      0.067727
      6.98419      0.84908     15.46344         0.083336      0.006358      0.071116
      0.91078      3.88384     15.88377        -0.032802     -0.097868      0.114899
      3.89205      2.43610     16.17310         0.083336      0.077858     -0.104030
      5.64081      4.96114     17.31241        -0.027334     -0.053925      0.001658
      1.38524      6.95236     17.68213         0.054927     -0.017571      0.018125
      5.87261      0.84654     18.58762         0.010891      0.019438     -0.024149
      1.96172      2.59170     18.82686        -0.007146      0.049894     -0.043002
      3.70402      4.99494     20.01383        -0.000364      0.061891      0.009959
      6.86573      3.95510     20.29344        -0.015560      0.043896     -0.012457
      0.38403      7.11969     20.69412        -0.020453     -0.013957      0.001172
      3.29012      2.25881     22.32161        -0.037473      0.015791     -0.102910
      2.90354      5.59713      8.06162        -0.019364      0.066343     -0.049992
      4.93190      7.75717     10.30115        -0.021004      0.004573      0.000843
      1.23671      7.73113     10.30196         0.009702      0.005699      0.002665
      0.40366      2.09456     12.61453        -0.017524     -0.014997      0.021185
      1.73216      1.67004     15.72651        -0.040297      0.039925     -0.049060
      3.81293      3.75285     18.06951         0.042793     -0.014457     -0.018923
      0.13280      3.84451     18.07852         0.002610      0.028093     -0.014132
      5.78407      6.05260     20.39201         0.029961     -0.172691     -0.070463
 -----------------------------------------------------------------------------------
    total drift:                                0.001669      0.002657      0.024784
```

So E = −372.0926 − (−356.8768) − (−15.0644) = −0.151 eV, against PET-MAD's −0.145. The largest force on the molecule's atoms is 0.10 eV/Å.

## Result

| Molecule | PET-MAD (eV) | DFT at that geometry, where checked (eV) | Closest contacts (Å) |
| --- | --- | --- | --- |
| NH₃ | −0.47 | −0.44 | N–S 2.51, H–Cl 2.67 |
| CO₂ | −0.41 | −0.25 | O–S 3.14, C–Cl 3.42 |
| H₂O | −0.36 | −0.35 | H–Cl 2.40, O–Cl 2.75 |
| CO | −0.19 |  | O–Cl 3.26, C–Cl 3.43 |
| H₂O, split | −0.14 | −0.15 | H–Cl 1.30, O–S 1.60 |

DFT differs from PET-MAD by +0.03, +0.16, +0.01 and −0.01 eV. The largest in size, 0.16 eV, is taken as PET-MAD's error bar for the molecules that were checked.

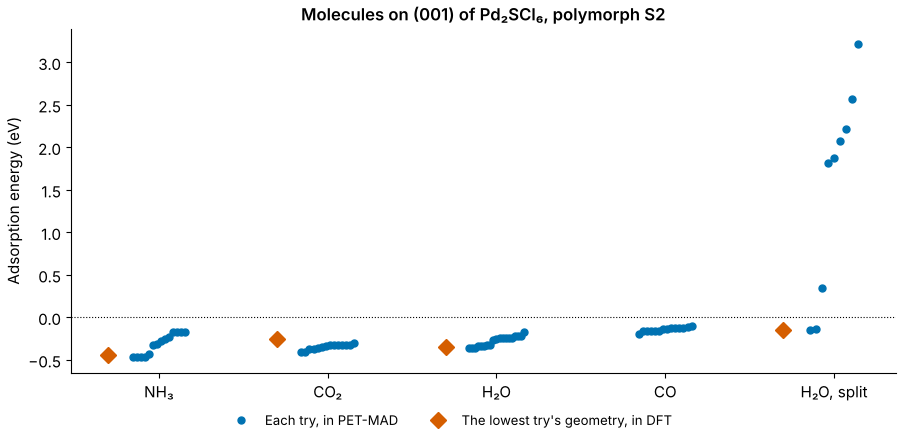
The adsorption energy at the end of each try that counts. Below zero the molecule is bound.

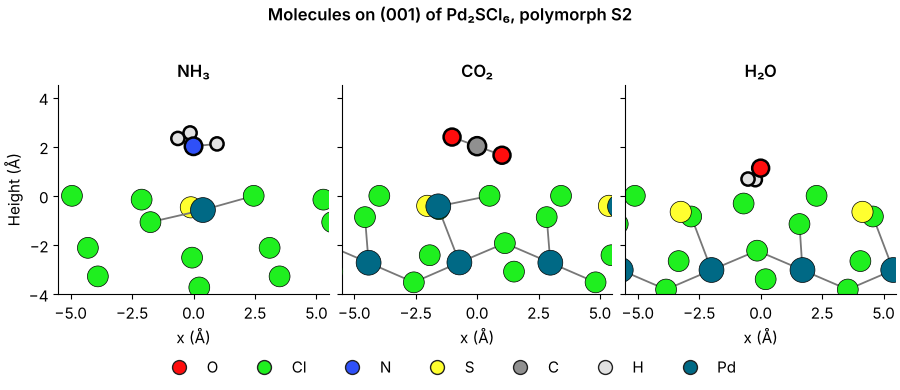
The geometries of the most strongly bound molecules in PET-MAD, seen along y, with a slice of the slab 7.2 Å deep. The molecule's atoms have heavy outlines and are drawn in front, and heights are from the face's outermost atom, which can lie outside the slice.

## Limits

These are static energies at 0 K for one molecule in each cell, with no zero-point energy or entropy. No barrier to splitting was calculated, and a search from random starts can miss the lowest site. Molecules with a spin, such as O₂, were left out, as PET-MAD has none. CO₂ was only started straight, and its lowest try stayed nearly so. Bent and bonded to the face, it might bind far more strongly. Under H₂O, split, an atom of the face moves 2.4 Å.
